# The orderings of Na4Tl2Zn12Ag3Hg3Au36 on framework F1

The nominal charges in Na4Tl2Zn12Ag3Hg3Au36 are Na +1, Tl +1, Zn +2, Ag +1, Hg +1 and Au -1. This lists ways in which its elements can be arranged on one framework, each relaxed, atoms and cell together. These energies come from a learned interatomic potential, not from DFT, and are for static structures at zero pressure.

Framework F1 was taken from state S1. In its cell of 60 atoms, Na, Zn, Ag, Hg and Tl share sites, which gives 749592043200 arrangements. With the shared sites taken as alike it has space group Immm, and 24 symmetry operations map the cell on itself. 3909 distinct ones were relaxed. A lattice cluster expansion proposed most of them, by importance sampling, but every energy is the potential's own.

The mean cell, in Å and degrees: a 9.789, b 10.349, c 10.529, α 84.8, β 74.6, γ 78.3
Its other atoms, in fractional coordinates:
Au 0.567 0.282 0.115
Au 0.098 0.053 0.554
Au 0.931 0.219 0.388
Au 0.734 0.115 0.282
Au 0.664 0.083 0.916
Au 0.000 0.250 0.750
Au 0.431 0.218 0.388
Au 0.234 0.112 0.282
Au 0.497 0.248 0.752
Au 0.171 0.085 0.915
Au 0.265 0.385 0.221
Au 0.400 0.945 0.448
Au 0.236 0.614 0.780
Au 0.767 0.386 0.221
Au 0.599 0.553 0.054
Au 0.401 0.447 0.949
Au 0.335 0.415 0.585
Au 0.668 0.583 0.418
Au 0.098 0.553 0.053
Au 0.901 0.446 0.948
Au 0.170 0.584 0.418
Au 0.832 0.415 0.584
Au 0.931 0.719 0.887
Au 0.070 0.279 0.115
Au 0.902 0.947 0.448
Au 0.432 0.720 0.887
Au 0.266 0.887 0.719
Au 0.069 0.780 0.615
Au 0.000 0.749 0.252
Au 0.332 0.916 0.086
Au 0.765 0.886 0.720
Au 0.568 0.779 0.615
Au 0.830 0.915 0.084
Au 0.499 0.749 0.252
Au 0.598 0.053 0.555
Au 0.735 0.613 0.781
The shared sites:
1 0.532 0.020 0.187
2 0.136 0.313 0.481
3 0.364 0.187 0.022
4 0.301 0.146 0.646
5 0.697 0.353 0.855
6 0.967 0.980 0.815
7 0.866 0.184 0.019
8 0.800 0.146 0.648
9 0.197 0.354 0.854
10 0.801 0.646 0.147
11 0.032 0.518 0.687
12 0.969 0.480 0.315
13 0.365 0.686 0.522
14 0.636 0.312 0.480
15 0.533 0.517 0.686
16 0.469 0.479 0.317
17 0.866 0.687 0.522
18 0.469 0.979 0.814
19 0.699 0.852 0.355
20 0.635 0.812 0.980
21 0.030 0.021 0.189
22 0.303 0.645 0.148
23 0.198 0.852 0.355
24 0.134 0.815 0.981

Each line gives the elements on the shared sites in that order, the space group before relaxing if it isn't P1, the number of arrangements that symmetry makes the same as this one, the relaxed volume in Å³/atom, and the energy in meV per atom above the lowest state of Na4Tl2Zn12Ag3Hg3Au36 that the search found. These are the 100 lowest of the 3909, in no order.

Zn Zn Zn Zn Ag Ag Tl Ag Zn Zn Zn Zn Na Na Hg Hg Zn Zn Zn Zn Na Na Tl Hg, ×24, 16.70, +0.8
Ag Hg Na Ag Zn Zn Zn Zn Tl Hg Na Na Zn Zn Zn Zn Hg Tl Ag Na Zn Zn Zn Zn, ×24, 16.70, +1.0
Na Ag Tl Tl Zn Zn Zn Zn Ag Na Ag Hg Zn Zn Zn Zn Na Na Hg Hg Zn Zn Zn Zn, ×24, 16.70, +1.1
Na Ag Hg Hg Zn Zn Zn Zn Ag Na Na Hg Zn Zn Zn Zn Ag Na Tl Tl Zn Zn Zn Zn, ×24, 16.71, +0.8
Na Na Tl Hg Zn Zn Zn Zn Ag Na Na Hg Zn Zn Zn Zn Ag Ag Hg Tl Zn Zn Zn Zn, ×24, 16.70, +0.8
Hg Hg Ag Na Zn Zn Zn Zn Hg Ag Na Na Zn Zn Zn Zn Tl Tl Ag Na Zn Zn Zn Zn, ×24, 16.70, +0.9
Zn Zn Zn Zn Ag Na Hg Hg Zn Zn Zn Zn Na Na Tl Tl Zn Zn Zn Zn Ag Na Hg Ag, ×24, 16.70, +0.3
Zn Zn Zn Zn Ag Na Tl Ag Zn Zn Zn Zn Na Ag Hg Tl Zn Zn Zn Zn Na Na Hg Hg, ×24, 16.70, +0.8
Na Ag Hg Tl Zn Zn Zn Zn Na Na Ag Hg Zn Zn Zn Zn Ag Na Hg Tl Zn Zn Zn Zn, ×24, 16.71, +0.5
Zn Zn Zn Zn Ag Ag Ag Hg Zn Zn Zn Zn Na Na Hg Hg Zn Zn Zn Zn Na Na Tl Tl, ×24, 16.71, +0.4
Zn Zn Zn Zn Ag Ag Hg Hg Zn Zn Zn Zn Na Na Ag Hg Zn Zn Zn Zn Na Na Tl Tl, ×24, 16.71, +0.7
Tl Hg Na Ag Zn Zn Zn Zn Hg Tl Ag Na Zn Zn Zn Zn Hg Ag Na Na Zn Zn Zn Zn, ×24, 16.71, +0.4
Tl Hg Na Ag Zn Zn Zn Zn Tl Hg Ag Na Zn Zn Zn Zn Na Hg Ag Na Zn Zn Zn Zn, ×24, 16.70, +0.8
Zn Zn Zn Zn Tl Hg Na Na Zn Zn Zn Zn Tl Hg Ag Na Zn Zn Zn Zn Hg Ag Ag Na, ×24, 16.70, +0.8
Na Ag Tl Hg Zn Zn Zn Zn Na Na Ag Hg Zn Zn Zn Zn Ag Na Hg Tl Zn Zn Zn Zn, ×24, 16.71, +0.1
Hg Hg Na Na Zn Zn Zn Zn Tl Tl Ag Na Zn Zn Zn Zn Ag Hg Na Ag Zn Zn Zn Zn, ×24, 16.70, +0.9
Zn Zn Zn Zn Na Na Hg Hg Zn Zn Zn Zn Ag Na Tl Tl Zn Zn Zn Zn Ag Na Hg Ag, ×24, 16.70, +0.8
Tl Hg Na Ag Zn Zn Zn Zn Hg Hg Ag Na Zn Zn Zn Zn Na Tl Ag Na Zn Zn Zn Zn, ×24, 16.71, +0.4
Zn Zn Zn Zn Ag Na Tl Ag Zn Zn Zn Zn Na Ag Hg Hg Zn Zn Zn Zn Na Na Tl Hg, ×24, 16.70, +0.6
Na Ag Tl Hg Zn Zn Zn Zn Ag Na Hg Ag Zn Zn Zn Zn Na Na Tl Hg Zn Zn Zn Zn, ×24, 16.70, +0.9
Zn Zn Zn Zn Ag Na Tl Hg Zn Zn Zn Zn Na Na Hg Ag Zn Zn Zn Zn Na Ag Hg Tl, ×24, 16.70, +0.8
Tl Hg Ag Ag Zn Zn Zn Zn Na Tl Na Ag Zn Zn Zn Zn Hg Hg Na Na Zn Zn Zn Zn, ×24, 16.71, +1.1
Na Na Hg Tl Zn Zn Zn Zn Ag Na Hg Ag Zn Zn Zn Zn Ag Na Hg Tl Zn Zn Zn Zn, ×24, 16.70, +0.9
Na Ag Tl Hg Zn Zn Zn Zn Na Ag Ag Tl Zn Zn Zn Zn Na Na Hg Hg Zn Zn Zn Zn, ×24, 16.70, +0.9
Zn Zn Zn Zn Hg Tl Na Na Zn Zn Zn Zn Hg Tl Na Ag Zn Zn Zn Zn Na Hg Ag Ag, ×24, 16.71, +0.9
Zn Zn Zn Zn Ag Ag Hg Na Zn Zn Zn Zn Ag Na Hg Hg Zn Zn Zn Zn Na Na Tl Tl, ×24, 16.71, +0.9
Zn Zn Zn Zn Ag Na Ag Hg Zn Zn Zn Zn Na Na Hg Tl Zn Zn Zn Zn Na Ag Hg Tl, ×24, 16.70, +0.8
Ag Hg Na Ag Zn Zn Zn Zn Hg Tl Na Na Zn Zn Zn Zn Hg Tl Na Ag Zn Zn Zn Zn, ×24, 16.70, +0.8
Zn Zn Zn Zn Ag Hg Na Ag Zn Zn Zn Zn Tl Tl Ag Na Zn Zn Zn Zn Hg Hg Na Na, ×24, 16.70, +0.9
Zn Zn Zn Zn Ag Ag Hg Ag Zn Zn Zn Zn Na Na Hg Tl Zn Zn Zn Zn Na Na Hg Tl, ×24, 16.71, +0.4
Zn Zn Zn Zn Na Na Tl Tl Zn Zn Zn Zn Ag Na Ag Hg Zn Zn Zn Zn Na Ag Hg Hg, ×24, 16.71, +0.6
Zn Zn Zn Zn Na Ag Hg Tl Zn Zn Zn Zn Ag Na Tl Hg Zn Zn Zn Zn Na Ag Hg Na, ×24, 16.70, +0.6
Zn Zn Zn Zn Hg Hg Ag Na Zn Zn Zn Zn Tl Tl Ag Na Zn Zn Zn Zn Ag Hg Na Na, ×24, 16.70, +1.1
Zn Zn Zn Zn Na Ag Hg Ag Zn Zn Zn Zn Ag Na Hg Hg Zn Zn Zn Zn Na Na Tl Tl, ×24, 16.70, +0.8
Hg Na Na Ag Zn Zn Zn Zn Hg Tl Ag Ag Zn Zn Zn Zn Hg Tl Na Na Zn Zn Zn Zn, ×24, 16.70, +1.0
Zn Zn Zn Zn Na Hg Ag Ag Zn Zn Zn Zn Tl Hg Na Na Zn Zn Zn Zn Hg Tl Na Ag, ×24, 16.72, +0.8
Na Ag Hg Hg Zn Zn Zn Zn Na Na Ag Hg Zn Zn Zn Zn Ag Na Tl Tl Zn Zn Zn Zn, ×24, 16.71, +0.4
Zn Zn Zn Zn Ag Ag Tl Hg Zn Zn Zn Zn Na Na Ag Hg Zn Zn Zn Zn Na Na Tl Hg, ×24, 16.70, +1.1
Na Ag Tl Hg Zn Zn Zn Zn Ag Ag Hg Hg Zn Zn Zn Zn Na Na Na Tl Zn Zn Zn Zn, ×24, 16.72, +1.0
Zn Zn Zn Zn Na Na Hg Hg Zn Zn Zn Zn Ag Na Tl Ag Zn Zn Zn Zn Ag Na Tl Hg, ×24, 16.70, +0.8
Na Na Hg Ag Zn Zn Zn Zn Ag Na Hg Tl Zn Zn Zn Zn Ag Na Hg Tl Zn Zn Zn Zn, ×24, 16.70, +0.9
Ag Na Hg Tl Zn Zn Zn Zn Na Na Hg Hg Zn Zn Zn Zn Ag Na Ag Tl Zn Zn Zn Zn, ×24, 16.70, +0.7
Tl Hg Ag Na Zn Zn Zn Zn Tl Hg Na Na Zn Zn Zn Zn Ag Hg Ag Na Zn Zn Zn Zn, ×24, 16.70, +1.1
Na Ag Tl Hg Zn Zn Zn Zn Ag Na Ag Hg Zn Zn Zn Zn Na Na Tl Hg Zn Zn Zn Zn, ×24, 16.71, +0.5
Zn Zn Zn Zn Na Ag Hg Na Zn Zn Zn Zn Ag Ag Tl Hg Zn Zn Zn Zn Na Na Hg Tl, ×24, 16.70, +0.9
Na Ag Hg Tl Zn Zn Zn Zn Ag Na Ag Hg Zn Zn Zn Zn Na Na Tl Hg Zn Zn Zn Zn, ×24, 16.70, +0.9
Zn Zn Zn Zn Ag Na Tl Hg Zn Zn Zn Zn Ag Ag Na Hg Zn Zn Zn Zn Na Na Hg Tl, ×24, 16.71, +0.7
Hg Tl Na Ag Zn Zn Zn Zn Hg Ag Na Na Zn Zn Zn Zn Tl Hg Ag Na Zn Zn Zn Zn, ×24, 16.70, +0.7
Na Ag Tl Na Zn Zn Zn Zn Ag Na Hg Hg Zn Zn Zn Zn Ag Na Hg Tl Zn Zn Zn Zn, ×24, 16.72, +0.7
Tl Hg Na Na Zn Zn Zn Zn Tl Hg Ag Na Zn Zn Zn Zn Na Hg Ag Ag Zn Zn Zn Zn, ×24, 16.70, +1.0
Zn Zn Zn Zn Na Ag Ag Hg Zn Zn Zn Zn Na Ag Hg Hg Zn Zn Zn Zn Na Na Tl Tl, ×24, 16.70, +0.3
Zn Zn Zn Zn Hg Hg Na Na Zn Zn Zn Zn Tl Hg Na Na Zn Zn Zn Zn Tl Ag Ag Ag, ×24, 16.70, +1.1
Hg Na Na Ag Zn Zn Zn Zn Hg Tl Ag Na Zn Zn Zn Zn Tl Hg Na Ag Zn Zn Zn Zn, ×24, 16.71, +1.1
Ag Ag Hg Na Zn Zn Zn Zn Na Na Hg Hg Zn Zn Zn Zn Na Ag Tl Tl Zn Zn Zn Zn, ×24, 16.70, +1.0
Zn Zn Zn Zn Ag Na Ag Hg Zn Zn Zn Zn Ag Na Hg Hg Zn Zn Zn Zn Na Na Tl Tl, ×24, 16.70, +0.7
Tl Hg Na Ag Zn Zn Zn Zn Ag Tl Na Ag Zn Zn Zn Zn Hg Hg Na Na Zn Zn Zn Zn, ×24, 16.70, +0.3
Tl Hg Na Na Zn Zn Zn Zn Ag Tl Ag Ag Zn Zn Zn Zn Hg Hg Na Na Zn Zn Zn Zn, ×24, 16.71, +0.7
Zn Zn Zn Zn Ag Na Na Hg Zn Zn Zn Zn Na Ag Hg Hg Zn Zn Zn Zn Ag Na Tl Tl, ×24, 16.71, +1.0
Zn Zn Zn Zn Na Ag Tl Hg Zn Zn Zn Zn Ag Na Tl Hg Zn Zn Zn Zn Na Ag Hg Na, ×24, 16.70, +1.1
Zn Zn Zn Zn Na Ag Ag Hg Zn Zn Zn Zn Ag Na Tl Hg Zn Zn Zn Zn Na Na Hg Tl, ×24, 16.70, +0.8
Zn Zn Zn Zn Na Na Hg Tl Zn Zn Zn Zn Na Ag Ag Hg Zn Zn Zn Zn Na Ag Hg Tl, ×24, 16.70, +0.4
Na Ag Hg Ag Zn Zn Zn Zn Ag Na Hg Hg Zn Zn Zn Zn Na Na Tl Tl Zn Zn Zn Zn, ×24, 16.71, +0.3
Tl Ag Na Na Zn Zn Zn Zn Hg Tl Ag Ag Zn Zn Zn Zn Hg Hg Na Na Zn Zn Zn Zn, ×24, 16.71, +0.5
Zn Zn Zn Zn Hg Tl Na Na Zn Zn Zn Zn Hg Hg Ag Na Zn Zn Zn Zn Ag Tl Na Ag, ×24, 16.69, +0.8
Zn Zn Zn Zn Hg Na Na Ag Zn Zn Zn Zn Hg Tl Na Na Zn Zn Zn Zn Tl Hg Ag Ag, ×24, 16.70, +1.0
Zn Zn Zn Zn Na Na Tl Hg Zn Zn Zn Zn Na Ag Hg Ag Zn Zn Zn Zn Na Ag Hg Tl, ×24, 16.70, 0.0
Ag Na Tl Tl Zn Zn Zn Zn Na Na Hg Hg Zn Zn Zn Zn Ag Na Ag Hg Zn Zn Zn Zn, ×24, 16.71, +0.1
Zn Zn Zn Zn Na Ag Hg Tl Zn Zn Zn Zn Ag Na Hg Hg Zn Zn Zn Zn Na Na Ag Tl, ×24, 16.70, +0.8
Zn Zn Zn Zn Na Na Hg Tl Zn Zn Zn Zn Ag Na Hg Ag Zn Zn Zn Zn Ag Na Tl Hg, ×24, 16.70, +0.9
Zn Zn Zn Zn Ag Ag Ag Tl Zn Zn Zn Zn Na Na Hg Hg Zn Zn Zn Zn Na Na Tl Hg, ×24, 16.70, +0.8
Zn Zn Zn Zn Ag Ag Na Hg Zn Zn Zn Zn Na Ag Hg Tl Zn Zn Zn Zn Na Na Tl Hg, ×24, 16.71, +0.9
Hg Tl Na Ag Zn Zn Zn Zn Hg Ag Na Na Zn Zn Zn Zn Hg Tl Ag Na Zn Zn Zn Zn, ×24, 16.70, +0.6
Na Na Tl Hg Zn Zn Zn Zn Na Ag Hg Ag Zn Zn Zn Zn Ag Na Tl Hg Zn Zn Zn Zn, ×24, 16.70, +0.9
Zn Zn Zn Zn Na Na Tl Hg Zn Zn Zn Zn Ag Na Hg Hg Zn Zn Zn Zn Ag Na Ag Tl, ×24, 16.70, +0.5
Zn Zn Zn Zn Na Na Tl Hg Zn Zn Zn Zn Ag Na Hg Ag Zn Zn Zn Zn Ag Na Hg Tl, ×24, 16.70, +0.7
Tl Hg Na Na Zn Zn Zn Zn Tl Hg Ag Na Zn Zn Zn Zn Ag Hg Ag Na Zn Zn Zn Zn, ×24, 16.70, 0.0
Zn Zn Zn Zn Ag Na Hg Hg Zn Zn Zn Zn Na Na Tl Tl Zn Zn Zn Zn Na Ag Ag Hg, ×24, 16.70, +0.7
Na Ag Hg Ag Zn Zn Zn Zn Na Na Tl Hg Zn Zn Zn Zn Na Ag Hg Tl Zn Zn Zn Zn, ×24, 16.70, +0.6
Na Na Hg Hg Zn Zn Zn Zn Ag Ag Tl Hg Zn Zn Zn Zn Na Na Ag Tl Zn Zn Zn Zn, ×24, 16.70, +0.8
Zn Zn Zn Zn Ag Na Hg Tl Zn Zn Zn Zn Ag Na Hg Ag Zn Zn Zn Zn Na Na Tl Hg, ×24, 16.70, +0.9
Zn Zn Zn Zn Na Ag Hg Hg Zn Zn Zn Zn Ag Na Ag Tl Zn Zn Zn Zn Na Na Tl Hg, ×24, 16.70, +1.1
Na Na Hg Ag Zn Zn Zn Zn Na Na Hg Tl Zn Zn Zn Zn Ag Ag Tl Hg Zn Zn Zn Zn, ×24, 16.70, +1.1
Tl Hg Ag Na Zn Zn Zn Zn Tl Hg Ag Na Zn Zn Zn Zn Na Hg Ag Na Zn Zn Zn Zn, ×24, 16.70, +1.0
Tl Hg Ag Na Zn Zn Zn Zn Hg Tl Ag Na Zn Zn Zn Zn Hg Ag Na Na Zn Zn Zn Zn, ×24, 16.70, +0.3
Zn Zn Zn Zn Ag Ag Hg Ag Zn Zn Zn Zn Na Na Tl Hg Zn Zn Zn Zn Na Na Hg Tl, ×24, 16.70, +0.7
Tl Hg Na Na Zn Zn Zn Zn Tl Hg Ag Na Zn Zn Zn Zn Hg Ag Ag Na Zn Zn Zn Zn, ×24, 16.70, +0.8
Zn Zn Zn Zn Ag Na Tl Hg Zn Zn Zn Zn Ag Na Ag Tl Zn Zn Zn Zn Na Na Hg Hg, ×24, 16.70, +0.6
Zn Zn Zn Zn Hg Hg Ag Ag Zn Zn Zn Zn Tl Tl Na Na Zn Zn Zn Zn Hg Na Na Ag, ×24, 16.72, +0.9
Ag Na Hg Hg Zn Zn Zn Zn Ag Na Tl Hg Zn Zn Zn Zn Na Na Tl Ag Zn Zn Zn Zn, ×24, 16.70, +0.3
Zn Zn Zn Zn Hg Hg Ag Na Zn Zn Zn Zn Hg Tl Na Na Zn Zn Zn Zn Tl Ag Na Ag, ×24, 16.70, +1.1
Zn Zn Zn Zn Ag Na Ag Hg Zn Zn Zn Zn Na Na Hg Tl Zn Zn Zn Zn Ag Na Hg Tl, ×24, 16.70, +0.7
Tl Ag Na Na Zn Zn Zn Zn Hg Hg Ag Na Zn Zn Zn Zn Hg Tl Na Ag Zn Zn Zn Zn, ×24, 16.70, +1.1
Hg Tl Na Ag Zn Zn Zn Zn Hg Hg Na Ag Zn Zn Zn Zn Ag Tl Na Na Zn Zn Zn Zn, ×24, 16.70, +0.8
Na Na Tl Hg Zn Zn Zn Zn Ag Ag Hg Tl Zn Zn Zn Zn Na Na Hg Ag Zn Zn Zn Zn, ×24, 16.70, +0.9
Zn Zn Zn Zn Tl Tl Na Ag Zn Zn Zn Zn Hg Hg Na Na Zn Zn Zn Zn Hg Ag Ag Na, ×24, 16.70, +1.0
Zn Zn Zn Zn Tl Hg Na Na Zn Zn Zn Zn Na Tl Na Ag Zn Zn Zn Zn Hg Hg Ag Ag, ×24, 16.71, +0.9
Na Na Tl Tl Zn Zn Zn Zn Na Ag Hg Hg Zn Zn Zn Zn Na Ag Hg Ag Zn Zn Zn Zn, ×24, 16.70, +0.6
Tl Hg Na Ag Zn Zn Zn Zn Hg Tl Ag Na Zn Zn Zn Zn Hg Na Na Ag Zn Zn Zn Zn, ×24, 16.71, +0.7
Na Ag Tl Ag Zn Zn Zn Zn Na Ag Hg Hg Zn Zn Zn Zn Na Na Hg Tl Zn Zn Zn Zn, ×24, 16.70, +0.6
Zn Zn Zn Zn Ag Na Tl Ag Zn Zn Zn Zn Na Ag Hg Hg Zn Zn Zn Zn Na Na Hg Tl, ×24, 16.71, +0.4

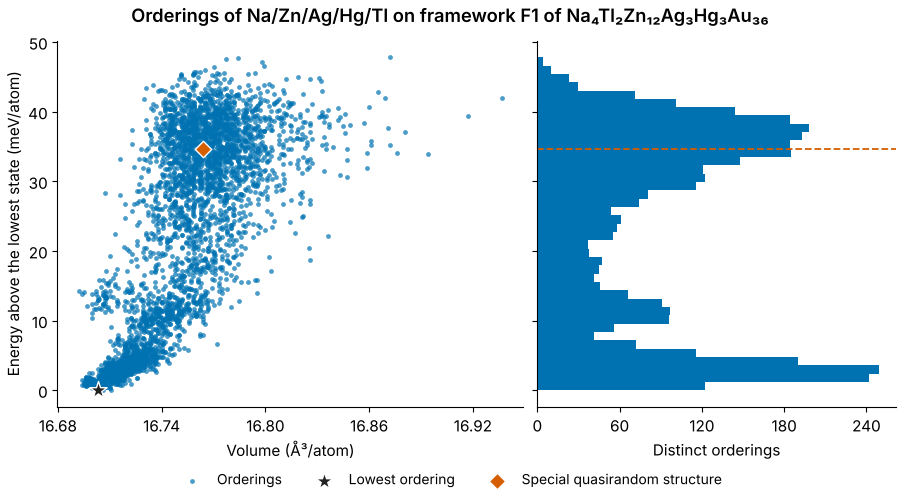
A sample of 3,909 orderings of Na/Zn/Ag/Hg/Tl in the 60-atom cell of framework F1, weighted towards low energies, lies from 0.0 to +47.8 meV/atom once relaxed. The special quasirandom structure lies at +34.6.
